# Inelastic neutron scattering: RbCu2BO3, polymorph S3

The nominal charges in RbCu2BO3 are Rb +1, Cu +1, B +3 and O -2.

The phonons here are calculated in the learned interatomic potential that was used for the structure search.

A neutron that creates a phonon loses that phonon's energy, so the scattering at each momentum transfer Q maps the spectrum. For one mode of angular frequency ω and eigenvector e, the strength is |Σ b·exp(−Q·U·Q/2)·(Q·e)/√m|²·(n + 1)·ħ/(2ω). Σ runs over the primitive cell's N atoms, b is the natural element's coherent scattering length in pymatgen's table, U the atom's mean square displacement, m its mass and n the mode's occupation. The dynamical matrix is taken at Q with the atoms' positions in its phases, so e already holds the phase factor through which the atoms interfere. S(Q, E) is the sum of the strengths in an energy bin, averaged over the directions of Q, and divided by N and by the bin's width. Modes under 0.1 THz are left out.

## Polymorph S3

The phonons are the learned potential's, from a supercell of 2548 atoms. In each of 40 shells of Q, 0.25 1/Å thick, 100 vectors were drawn at random. The table gives S(Q, E) in thousandths of fm² per meV and atom, averaged over ranges of Q in 1/Å. Empty rows are skipped. Below the optical modes the scattering comes from few of the vectors, and is the least sure. Warming fills the low modes, but its thermal factor also weakens every one-phonon line, so the warm spectrum can lie under the cold one at high energies.

| Energy (meV) | 20 K, Q 0 to 2 | 20 K, Q 2 to 4 | 20 K, Q 4 to 6 | 20 K, Q 6 to 8 | 20 K, Q 8 to 10 | 300 K, Q 2 to 10 |
| --- | --- | --- | --- | --- | --- | --- |
| 0.0 to 2.6 | 3.8 | 22.6 | 44.5 | 94.0 | 187.2 | 319.4 |
| 2.6 to 5.2 | 16.1 | 102.9 | 252.4 | 451.3 | 641.8 | 769.2 |
| 5.2 to 7.8 | 15.9 | 83.8 | 263.2 | 425.5 | 583.7 | 505.2 |
| 7.8 to 10.5 | 6.9 | 44.5 | 136.2 | 225.2 | 304.4 | 227.1 |
| 10.5 to 13.1 | 4.8 | 29.4 | 78.1 | 141.6 | 184.5 | 116.5 |
| 13.1 to 15.7 | 5.7 | 32.2 | 86.3 | 157.6 | 226.5 | 119.5 |
| 15.7 to 18.3 | 5.8 | 32.0 | 86.5 | 149.5 | 209.4 | 102.9 |
| 18.3 to 20.9 | 4.9 | 28.3 | 67.9 | 125.3 | 181.9 | 77.8 |
| 20.9 to 23.5 | 2.5 | 17.1 | 47.8 | 79.3 | 107.7 | 39.8 |
| 23.5 to 26.1 | 0.1 | 1.6 | 4.4 | 8.2 | 9.4 | 4.7 |
| 26.1 to 28.7 | 2.3 | 17.5 | 38.4 | 71.6 | 98.8 | 30.2 |
| 28.7 to 31.4 | 2.2 | 21.4 | 49.1 | 81.7 | 113.7 | 34.1 |
| 31.4 to 34.0 | 0.3 | 2.2 | 6.3 | 11.5 | 14.7 | 6.1 |
| 34.0 to 36.6 | 0.0 | 0.4 | 0.9 | 1.9 | 1.8 | 0.8 |
| 36.6 to 39.2 | 0.0 | 0.3 | 1.4 | 1.9 | 3.3 | 1.2 |
| 39.2 to 41.8 | 0.6 | 3.2 | 11.6 | 15.6 | 25.4 | 9.3 |
| 41.8 to 44.4 | 0.6 | 3.3 | 12.1 | 15.2 | 29.6 | 9.7 |
| 44.4 to 47.0 | 1.0 | 5.6 | 20.3 | 29.7 | 49.9 | 16.5 |
| 47.0 to 49.7 | 0.1 | 0.4 | 1.1 | 2.1 | 3.5 | 1.1 |
| 49.7 to 52.3 | 1.1 | 4.8 | 16.9 | 25.2 | 41.1 | 13.0 |
| 54.9 to 57.5 | 0.5 | 2.3 | 8.6 | 13.4 | 23.2 | 6.9 |
| 57.5 to 60.1 | 0.3 | 2.0 | 6.5 | 8.4 | 14.8 | 4.6 |
| 60.1 to 62.7 | 0.1 | 0.6 | 2.0 | 3.4 | 3.9 | 1.4 |
| 62.7 to 65.3 | 0.3 | 1.9 | 7.4 | 9.4 | 15.9 | 4.7 |
| 65.3 to 68.0 | 0.2 | 1.5 | 3.7 | 6.4 | 10.8 | 3.0 |
| 68.0 to 70.6 | 0.2 | 1.2 | 3.8 | 5.5 | 7.8 | 2.6 |
| 70.6 to 73.2 | 0.2 | 1.5 | 4.0 | 4.9 | 13.7 | 3.2 |
| 73.2 to 75.8 | 0.4 | 1.5 | 5.4 | 6.9 | 12.9 | 3.4 |
| 83.6 to 86.2 | 0.4 | 2.5 | 8.6 | 15.3 | 23.2 | 6.2 |
| 86.2 to 88.9 | 0.9 | 10.0 | 32.5 | 47.8 | 74.1 | 19.1 |
| 88.9 to 91.5 | 0.4 | 2.4 | 7.9 | 12.9 | 18.5 | 5.4 |
| 91.5 to 94.1 | 0.4 | 2.0 | 7.1 | 10.9 | 14.9 | 4.4 |
| 94.1 to 96.7 | 0.7 | 3.1 | 10.3 | 16.9 | 28.6 | 7.2 |
| 96.7 to 99.3 | 0.2 | 0.7 | 1.8 | 3.3 | 5.5 | 1.3 |
| 120.2 to 122.8 | 1.0 | 2.8 | 9.2 | 17.5 | 23.6 | 6.8 |
| 122.8 to 125.4 | 0.6 | 2.0 | 5.7 | 12.0 | 14.6 | 4.4 |
| 146.4 to 149.0 | 0.0 | 0.1 | 0.1 | 0.1 | 0.4 | 0.1 |
| 149.0 to 151.6 | 0.2 | 2.7 | 3.3 | 8.3 | 10.2 | 3.6 |
| 151.6 to 154.2 | 0.2 | 2.6 | 3.4 | 9.0 | 11.1 | 3.8 |
| 154.2 to 156.8 | 0.2 | 3.2 | 3.8 | 10.8 | 14.1 | 4.6 |
| 164.6 to 167.3 | 0.2 | 3.1 | 3.4 | 9.5 | 11.9 | 4.2 |
| 167.3 to 169.9 | 0.1 | 1.9 | 2.1 | 6.0 | 9.3 | 2.8 |
| 169.9 to 172.5 | 0.2 | 2.6 | 3.4 | 9.0 | 13.5 | 4.1 |
| 172.5 to 175.1 | 0.0 | 0.4 | 0.4 | 1.6 | 1.8 | 0.6 |

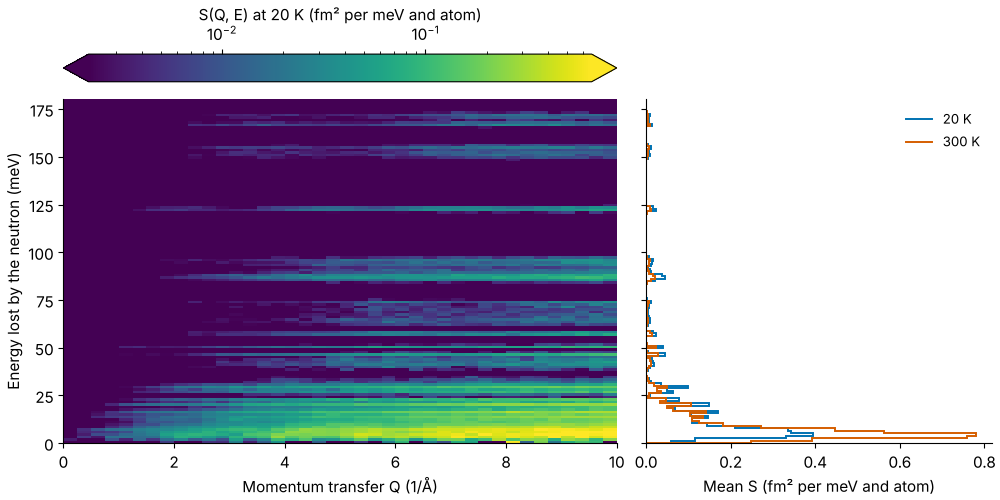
The coherent one-phonon scattering by a powder of S3 at 20 K (left, on a logarithmic scale), and its mean over Q from 2 to 10 1/Å at two temperatures (right). The speckle comes from sampling 100 vectors in each shell of Q.

These are the peaks of the mean spectrum at 20 K. A peak is a bin, 1.31 meV wide, that stands over three combined standard errors above the dip between it and any higher one. The search starts after the first bin that lies wholly above 0.1 THz, and at most the ten highest are listed.

| Energy (meV) | THz | S (fm² per meV and atom) | Standard error of S over ten batches of directions |
| --- | --- | --- | --- |
| 4.6 | 1.11 | 0.3940 | ±0.0108 |
| 13.7 | 3.32 | 0.1457 | ±0.0045 |
| 16.3 | 3.95 | 0.1693 | ±0.0021 |
| 20.3 | 4.90 | 0.1479 | ±0.0030 |
| 22.9 | 5.53 | 0.0785 | ±0.0030 |
| 26.8 | 6.48 | 0.0635 | ±0.0012 |
| 29.4 | 7.11 | 0.0980 | ±0.0030 |
| 46.4 | 11.22 | 0.0450 | ±0.0010 |
| 50.3 | 12.16 | 0.0408 | ±0.0015 |
| 86.9 | 21.01 | 0.0453 | ±0.0014 |

## Limits

As a test, six supercells were drawn from the harmonic phonons' own distribution of displacements, with zero-point motion. This is the rms force that the harmonic constants miss in them, as a share of the whole, at the first of 100, 300 and 600 K where it passes 40%. The test's supercell is smaller than the phonons', and has harmonic constants of its own. A large share need not shift an element's mean frequency much.

| T (K) | All atoms of S3 | B | O | Cu | Rb |
| --- | --- | --- | --- | --- | --- |
| 600 | 44% | 32% | 51% | 37% | 51% |

The bars cover the sampling alone. Incoherent scattering, absorption, scattering by several phonons and the modes' widths are left out, as is which Q and E an instrument can reach. For these phonons DFT's structure of S3 was relaxed afresh in the learned potential, which changed it by 9.4% in volume and up to 0.71 Å in an atom's place. The phonons are those of the result, which can differ from the search's structure too. With the force constants interpolated between the supercell's own wave vectors, S3 has imaginary modes down to 0.34i THz, which are left out of any sum that meets them. At q = (−1/13, 0, 3/13) in the conventional cell's reciprocal axes, interpolation gives 0.34i THz, and a supercell that holds that wave vector gives 0.34 THz. So that mode is an artefact of the interpolation. False softness tends to overstate the atoms' thermal motion, and makes other values that hang on the lowest modes less sure. In S3 44% of the rms force at 600 K isn't harmonic, so its values at that temperature and above are rough. No separate long-range electric term is added to the phonons, so the splitting of longitudinal from transverse optical modes is missing at Γ and rough near it. Neutrons are strongly absorbed by natural B, and that absorption is left out.

Further known sources of error: the cell's limited size.
